# Isotope shifts of the vibrations: Ga3CoCl6, polymorph S1

The nominal charges in Ga3CoCl6 are Ga +1, Co +3 and Cl -1.

The modes are from r²SCAN+rVV10, in our DFT code.

Changing an isotope changes the masses and leaves the force constants alone, so the shifts show which atoms each line belongs to. The dynamical matrix was built again from the force constants that were calculated for the vibrations at Γ, with each of the elements below in turn given another mass, and modes were paired by the overlap of their eigenvectors. A star marks a pair whose squared overlap is under 0.7, where the new mass mixes neighbouring modes and the shift means little. The masses are physical constants.

| Element | Usual mass (amu) | Substituted mass (amu) |
| --- | --- | --- |
| Cl | 35.450 | 36.966 |
| Ga | 69.723 | 70.925 |

| cm⁻¹ | Symmetry | Cl's share (%), and shift with ³⁷Cl (cm⁻¹) | Ga's share (%), and shift with ⁷¹Ga (cm⁻¹) |
| --- | --- | --- | --- |
| 82.9 | A | 51, -0.90 | 49, -0.35 |
| 98.2 | E | 42, -0.89 | 57, -0.48 |
| 109.5 | A | 74, -1.66 | 26, -0.24 |
| 123.9 | E | 69, -1.77 | 28, -0.29 |
| 137.1 | E | 78, -2.23 | 20, -0.24 |
| 141.6 | A | 68, -2.02 | 32, -0.39 |
| 151.3 | E | 44, -1.38 | 46, -0.60 |
| 165.6 | A | 38, -1.28 | 50, -0.70 |
| 207.4 | E | 79, -3.40 | 21, -0.37 |
| 216.4 | A | 80, -3.61 | 18, -0.34 |
| 222.8 | E | 80, -3.68 | 18, -0.33 |
| 229.4 | A | 91, -4.33 | 9, -0.17 |
| 266.3 | A | 58, -3.21 | 25, -0.57 |
| 275.5 | E | 59, -3.47 | 24, -0.56 |
| 286.7 | E | 58, -3.46 | 9, -0.22 |
| 311.5 | A | 77, -4.95 | 12, -0.32 |
| 318.3 | E | 47, -2.92 | 33, -0.88 |
| 340.5 | A | 19, -1.30 | 35, -0.99 |

For a small change of mass, or a mode that the element dominates, and unless the mode mixes with a near one of its own symmetry, a shift is close to ω[√(1 − s(1 − m/m′)) − 1], where m and m′ are the two masses and s is the element's share of the kinetic energy. That is exact for a diatomic molecule, and for any mode to first order in the change of mass. For the mode at 312 cm⁻¹ (A) with ³⁷Cl that is 311.5 × [√(1 − 0.767 × 0.0410) − 1] = -4.94 cm⁻¹, against -4.95 from the whole matrix. The shifts are harmonic, and leave out the change of volume and the disorder of a mixture of isotopes.

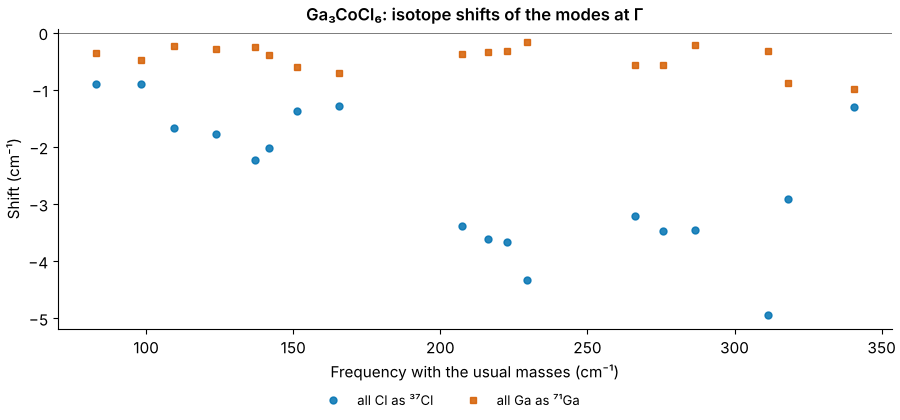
How far each real mode at Γ of polymorph S1 of Ga3CoCl6 moves when all atoms of one element are given another isotope's mass.
